# Adsorption of small molecules: Eu3LuMg, polymorph F3

Eu3LuMg is treated as an alloy, with no charges.

## Set-up

The slabs are cut from polymorph F3, in its state F3-1, as DFT relaxed it. Its indices are those of the surface energies.

The adsorption energy is E = E_both − E_slab − E_molecule, which is negative where the molecule binds. It bears on how the crystal takes to air, and on its use as a sensor or a catalyst.

The face is (001), on its best cut. It is the upper side of the (001) slab, whose other side differs and isn't searched. It is in a slab of 120 atoms whose surface cell is 11.09 by 11.52 Å at 90.0°, with one molecule in it. The sites are searched in PET-MAD, an open machine-learned potential trained on r²SCAN, with the D3 dispersion correction added. In each try the molecule is turned at random, lowered at a random place until it touches, and relaxed together with 0 of the slab's atoms. Those over 4 Å under the top are held. So are the magnetic atoms and their nearest neighbours, out to 1.15 times each one's shortest distance, where PET-OMat had relaxed them, since PET-MAD has no spin. Any binding to them is therefore unsure, in either direction. Water is also started split, as OH and H. A molecule counts as split if its own bonds have changed. After each try the molecule is taken away and the face relaxed again. If that lies over 0.05 eV under the clean face, the molecule has also set off a change of the face, and E_slab is the changed face's energy. A try doesn't count if it gains over 6 eV, if it only swaps an H with the slab, or if the molecule or a piece of it ends over 4.5 Å from the slab.

## The search

PET-MAD returned −370.0117 eV for the clean slab, and the following for the molecules alone.

| Molecule | Energy (eV) | Bonds (Å) |
| --- | --- | --- |
| H₂O | −15.3019 | O–H 0.96, O–H 0.96 |
| CO₂ | −24.7570 | C–O 1.16, C–O 1.16 |
| CO | −16.0395 | O–C 1.13 |
| NH₃ | −20.7768 | N–H 1.01, N–H 1.01, N–H 1.01 |

### H₂O

The contacts are the shortest distance from each of the molecule's elements to the slab, and name the molecule's atom first. The height is its mean above the face's outermost atom.

| Started | Ended | Energy (eV) | E_slab (eV) | Adsorption energy (eV) | Its bonds (Å) | Closest contacts (Å) | Height (Å) | Face's largest move (Å) | Counts |
| --- | --- | --- | --- | --- | --- | --- | --- | --- | --- |
| split | split | −391.4699 | −370.0117 | −6.156 | O–H 1.01 | H–Eu 1.97, O–Eu 2.13 | 0.65 | 0.00 | no: beyond the potential's range |
| split | split | −391.4699 | −370.0117 | −6.156 | O–H 1.01 | H–Eu 1.97, O–Eu 2.13 | 0.65 | 0.00 | no: beyond the potential's range |
| split | split | −391.4413 | −370.0117 | −6.128 | O–H 0.99 | H–Eu 2.00, O–Eu 2.11 | 0.69 | 0.00 | no: beyond the potential's range |
| whole | split | −391.3499 | −370.0117 | −6.036 | O–H 1.01 | H–Eu 1.97, O–Eu 2.16 | 0.61 | 0.00 | no: beyond the potential's range |
| split | split | −391.3043 | −370.0117 | −5.991 | O–H 1.02 | H–Eu 1.97, O–Eu 2.14 | 0.59 | 0.00 | yes |
| split | split | −391.2570 | −370.0117 | −5.943 | O–H 1.03 | H–Eu 1.97, O–Eu 2.15 | 0.59 | 0.00 | yes |
| split | split | −391.2027 | −370.0117 | −5.889 | O–H 1.01 | H–Eu 2.07, O–Eu 2.12 | 0.58 | 0.00 | yes |
| whole | split | −391.2003 | −370.0117 | −5.887 | O–H 1.00 | H–Eu 2.06, O–Eu 2.14 | 0.55 | 0.00 | yes |
| split | split | −391.1142 | −370.0117 | −5.801 | O–H 0.97 | O–Eu 2.16, H–Eu 2.24 | 0.41 | 0.00 | yes |
| split | split | −391.0895 | −370.0117 | −5.776 | O–H 1.02 | O–Eu 2.12, H–Mg 2.20 | 0.48 | 0.00 | yes |
| split | split | −391.0520 | −370.0117 | −5.738 | O–H 0.99 | H–Eu 2.06, O–Eu 2.14 | 0.51 | 0.00 | yes |
| split | split | −391.0043 | −370.0117 | −5.691 | O–H 0.95 | O–Eu 2.14, H–Eu 2.20 | 0.92 | 0.00 | yes, though still falling |
| split | split | −390.9443 | −370.0117 | −5.631 | O–H 0.99 | H–Eu 2.07, O–Eu 2.15 | 0.61 | 0.00 | yes, though still falling |
| whole | split | −390.6438 | −370.0117 | −5.330 | O–H 0.96 | H–Mg 1.93, O–Eu 2.23 | 0.39 | 0.00 | yes, though still falling |
| whole | split | −390.4056 | −370.0117 | −5.092 | O–H 1.01 | H–Mg 1.91, O–Eu 2.22 | 0.55 | 0.00 | yes, though still falling |
| split | split | −390.2703 | −370.0117 | −4.957 | O–H 0.99 | H–Eu 1.90, O–Eu 2.14 | 1.05 | 0.00 | yes, though still falling |
| split | split | −389.6331 | −370.0117 | −4.319 | O–H 0.99 | O–Eu 2.14, H–Eu 2.59 | 1.23 | 0.00 | yes, though still falling |
| whole | split | −388.6761 | −370.0117 | −3.362 | O–H 1.24 | O–Eu 1.97, H–Eu 2.48 | 1.32 | 0.00 | yes, though still falling |
| whole | split | −388.1395 | −370.0117 | −2.826 | O–H 1.26 | O–Eu 1.96, H–Eu 2.02 | 0.80 | 0.00 | yes, though still falling |
| whole | whole | −388.0317 | −370.0117 | −2.718 | O–H 1.00, O–H 1.15 | O–Eu 2.26, H–Eu 2.41 | 1.20 | 0.00 | yes, though still falling |
| whole | whole | −387.9789 | −370.0117 | −2.665 | O–H 0.96, O–H 1.25 | H–Eu 2.09, O–Eu 2.34 | 1.06 | 0.00 | yes, though still falling |
| whole | whole | −387.3824 | −370.0117 | −2.069 | O–H 0.97, O–H 1.16 | H–Eu 2.04, O–Eu 2.21 | 1.63 | 0.00 | yes, though still falling |
| whole | whole | −387.2233 | −370.0117 | −1.910 | O–H 0.97, O–H 1.06 | O–Eu 2.20, H–Eu 2.33 | 2.02 | 0.00 | yes, though still falling |
| whole | whole | −387.1731 | −370.0117 | −1.859 | O–H 1.00, O–H 1.05 | O–Eu 2.19, H–Eu 2.45 | 1.98 | 0.00 | yes, though still falling |
| split | split | −386.3475 | −370.0117 | −1.034 | O–H 1.23 | H–Eu 2.26, O–Eu 2.95 | 2.07 | 0.00 | yes, though still falling |
| whole | whole | −386.2760 | −370.0117 | −0.962 | O–H 1.01, O–H 1.05 | H–Eu 2.60, O–Eu 2.96 | 2.29 | 0.00 | yes, though still falling |
| whole | whole | −385.6932 | −370.0117 | −0.380 | O–H 0.96, O–H 1.01 | H–Eu 2.78, O–Eu 3.43 | 3.03 | 0.00 | yes, though still falling |
| whole | split | −383.9401 | −370.0117 | 1.374 | none | O–Eu 1.41, H–Eu 1.76 | 0.44 | 0.00 | yes, though still falling |

### CO₂

| Started | Ended | Energy (eV) | E_slab (eV) | Adsorption energy (eV) | Its bonds (Å) | Closest contacts (Å) | Height (Å) | Face's largest move (Å) | Counts |
| --- | --- | --- | --- | --- | --- | --- | --- | --- | --- |
| whole | whole | −400.6773 | −370.0117 | −5.909 | C–O 1.29, C–O 1.56 | O–Eu 2.16, C–Eu 2.17 | 1.13 | 0.00 | yes, though still falling |
| whole | whole | −398.5731 | −370.0117 | −3.804 | C–O 1.24, C–O 1.65 | O–Eu 1.93, C–Eu 2.81 | 1.71 | 0.00 | yes, though still falling |
| whole | whole | −397.9842 | −370.0117 | −3.215 | C–O 1.25, C–O 1.69 | O–Eu 1.93, C–Eu 2.62 | 1.80 | 0.00 | yes, though still falling |
| whole | whole | −397.3731 | −370.0117 | −2.604 | C–O 1.32, C–O 1.34 | C–Eu 2.41, O–Eu 2.87 | 1.84 | 0.00 | yes, though still falling |
| whole | split | −396.9937 | −370.0117 | −2.225 | C–O 1.23 | O–Eu 1.95, C–Eu 3.03 | 2.28 | 0.00 | yes, though still falling |
| whole | whole | −396.4117 | −370.0117 | −1.643 | C–O 1.20, C–O 1.21 | O–Eu 2.19, C–Eu 2.23 | 1.70 | 0.00 | yes, though still falling |
| whole | whole | −396.0787 | −370.0117 | −1.310 | C–O 1.29, C–O 1.30 | O–Eu 2.03, C–Eu 3.23 | 2.55 | 0.00 | yes, though still falling |
| whole | whole | −395.6342 | −370.0117 | −0.865 | C–O 1.18, C–O 1.27 | O–Eu 2.47, C–Eu 3.57 | 2.51 | 0.00 | yes, though still falling |
| whole | whole | −395.3139 | −370.0117 | −0.545 | C–O 1.17, C–O 1.18 | C–Eu 3.20, O–Eu 3.27 | 2.78 | 0.00 | yes, though still falling |
| whole | whole | −395.2434 | −370.0117 | −0.475 | C–O 1.17, C–O 1.18 | O–Eu 3.26, C–Eu 3.35 | 2.94 | 0.00 | yes, though still falling |
| whole | whole | −395.1837 | −370.0117 | −0.415 | C–O 1.18, C–O 1.18 | C–Eu 3.13, O–Eu 3.14 | 3.09 | 0.00 | yes, though still falling |
| whole | whole | −395.1733 | −370.0117 | −0.405 | C–O 1.17, C–O 1.19 | O–Eu 3.14, C–Eu 3.22 | 3.07 | 0.00 | yes, though still falling |
| whole | whole | −395.0799 | −370.0117 | −0.311 | C–O 1.17, C–O 1.18 | O–Eu 3.27, C–Eu 3.63 | 3.09 | 0.00 | yes, though still falling |
| whole | whole | −395.0747 | −370.0117 | −0.306 | C–O 1.16, C–O 1.19 | O–Eu 3.18, C–Eu 3.77 | 3.31 | 0.00 | yes, though still falling |

### CO

| Started | Ended | Energy (eV) | E_slab (eV) | Adsorption energy (eV) | Its bonds (Å) | Closest contacts (Å) | Height (Å) | Face's largest move (Å) | Counts |
| --- | --- | --- | --- | --- | --- | --- | --- | --- | --- |
| whole | split | −390.5558 | −370.0117 | −4.505 | none | C–Mg 2.05, O–Eu 2.07 | 0.03 | 0.00 | yes, though still falling |
| whole | whole | −389.7970 | −370.0117 | −3.746 | O–C 1.28 | C–Eu 2.17, O–Eu 2.84 | 1.29 | 0.00 | yes, though still falling |
| whole | whole | −388.7052 | −370.0117 | −2.654 | O–C 1.32 | C–Eu 2.06, O–Eu 2.44 | 1.36 | 0.00 | yes, though still falling |
| whole | whole | −388.5441 | −370.0117 | −2.493 | O–C 1.27 | C–Eu 2.08, O–Eu 3.24 | 1.86 | 0.00 | yes, though still falling |
| whole | whole | −388.2315 | −370.0117 | −2.180 | O–C 1.17 | C–Eu 2.19, O–Eu 3.34 | 2.37 | 0.00 | yes, though still falling |
| whole | whole | −386.2760 | −370.0117 | −0.225 | O–C 1.19 | O–Eu 3.36, C–Eu 3.47 | 2.98 | 0.00 | yes, though still falling |
| whole | whole | −386.1473 | −370.0117 | −0.096 | O–C 1.16 | C–Eu 3.55, O–Eu 3.81 | 3.43 | 0.00 | yes, though still falling |
| whole | whole | −386.0964 | −370.0117 | −0.045 | O–C 1.14 | C–Eu 3.94, O–Eu 4.30 | 3.72 | 0.00 | yes, though still falling |
| whole | whole | −386.0800 | −370.0117 | −0.029 | O–C 1.14 | C–Eu 3.79, O–Eu 3.89 | 3.61 | 0.00 | yes, though still falling |
| whole | whole | −386.0335 | −370.0117 | 0.018 | O–C 1.14 | O–Eu 3.93, C–Eu 4.14 | 3.83 | 0.00 | yes, though still falling |
| whole | whole | −386.0216 | −370.0117 | 0.030 | O–C 1.13 | C–Eu 5.58, O–Eu 6.10 | 5.71 | 0.00 | no: it left the face |
| whole | whole | −385.9945 | −370.0117 | 0.057 | O–C 1.12 | O–Eu 3.58, C–Eu 4.08 | 3.58 | 0.00 | yes, though still falling |
| whole | whole | −385.9920 | −370.0117 | 0.059 | O–C 1.13 | C–Eu 5.30, O–Eu 5.77 | 5.20 | 0.00 | no: it left the face |
| whole | split | −372.0388 | −370.0117 | 14.012 | none | C–Eu 5.52, O–Eu 6.32 | 5.59 | 0.00 | no: it left the face |

### NH₃

| Started | Ended | Energy (eV) | E_slab (eV) | Adsorption energy (eV) | Its bonds (Å) | Closest contacts (Å) | Height (Å) | Face's largest move (Å) | Counts |
| --- | --- | --- | --- | --- | --- | --- | --- | --- | --- |
| whole | split | −396.2566 | −370.0117 | −5.468 | N–H 1.03, N–H 1.04 | H–Eu 2.07, N–Eu 2.18 | 1.10 | 0.00 | yes |
| whole | split | −396.2454 | −370.0117 | −5.457 | N–H 1.03, N–H 1.04 | H–Eu 2.07, N–Eu 2.18 | 1.12 | 0.00 | yes |
| whole | split | −396.1682 | −370.0117 | −5.380 | N–H 1.03, N–H 1.05 | H–Eu 2.08, N–Eu 2.20 | 0.94 | 0.00 | yes |
| whole | split | −395.9121 | −370.0117 | −5.124 | N–H 1.02, N–H 1.06 | N–Eu 2.26, H–Mg 2.31 | 0.68 | 0.00 | yes |
| whole | split | −395.8174 | −370.0117 | −5.029 | N–H 1.04, N–H 1.06 | H–Eu 2.01, N–Eu 2.19 | 0.43 | 0.00 | yes |
| whole | split | −395.1878 | −370.0117 | −4.399 | N–H 1.22 | H–Eu 2.12, N–Eu 2.13 | 0.66 | 0.00 | yes, though still falling |
| whole | split | −394.1138 | −370.0117 | −3.325 | N–H 0.95 | H–Eu 1.97, N–Eu 2.13 | 1.15 | 0.00 | yes, though still falling |
| whole | split | −394.0078 | −370.0117 | −3.219 | N–H 1.09, N–H 1.18 | H–Eu 1.80, N–Eu 2.04 | 0.72 | 0.00 | yes, though still falling |
| whole | split | −393.9142 | −370.0117 | −3.126 | N–H 1.19 | H–Eu 1.89, N–Eu 2.02 | 0.52 | 0.00 | yes, though still falling |
| whole | split | −393.1690 | −370.0117 | −2.380 | N–H 1.00, N–H 1.16 | H–Mg 2.15, N–Eu 2.36 | 1.11 | 0.00 | yes, though still falling |
| whole | whole | −393.0648 | −370.0117 | −2.276 | N–H 1.04, N–H 1.06, N–H 1.12 | H–Eu 2.18, N–Eu 2.35 | 1.31 | 0.00 | yes, though still falling |
| whole | whole | −393.0611 | −370.0117 | −2.273 | N–H 1.01, N–H 1.02, N–H 1.10 | N–Eu 2.26, H–Eu 2.36 | 1.62 | 0.00 | yes |
| whole | whole | −392.9987 | −370.0117 | −2.210 | N–H 1.03, N–H 1.06, N–H 1.13 | N–Eu 2.26, H–Eu 2.35 | 1.15 | 0.00 | yes, though still falling |
| whole | whole | −391.8695 | −370.0117 | −1.081 | N–H 1.07, N–H 1.13, N–H 1.22 | H–Eu 2.16, N–Eu 2.49 | 1.97 | 0.00 | yes, though still falling |

For the most strongly bound try, H₂O, split, E = −391.3043 − (−370.0117) − (−15.3019) = −5.991 eV. The whole search took 13 minutes on a machine with 60 CPU cores.

## Result

| Molecule | PET-MAD (eV) | Closest contacts (Å) |
| --- | --- | --- |
| H₂O, split | −5.99 | H–Eu 1.97, O–Eu 2.14 |
| CO₂ | −5.91 or lower | O–Eu 2.16, C–Eu 2.17 |
| NH₃, split | −5.47 | H–Eu 2.07, N–Eu 2.18 |
| CO, split | −4.50 or lower | C–Mg 2.05, O–Eu 2.07 |
| CO | −3.75 or lower | C–Eu 2.17, O–Eu 2.84 |
| H₂O | −2.72 or lower | O–Eu 2.26, H–Eu 2.41 |
| NH₃ | −2.28 or lower | H–Eu 2.18, N–Eu 2.35 |
| CO₂, split | −2.22 or lower | O–Eu 1.95, C–Eu 3.03 |

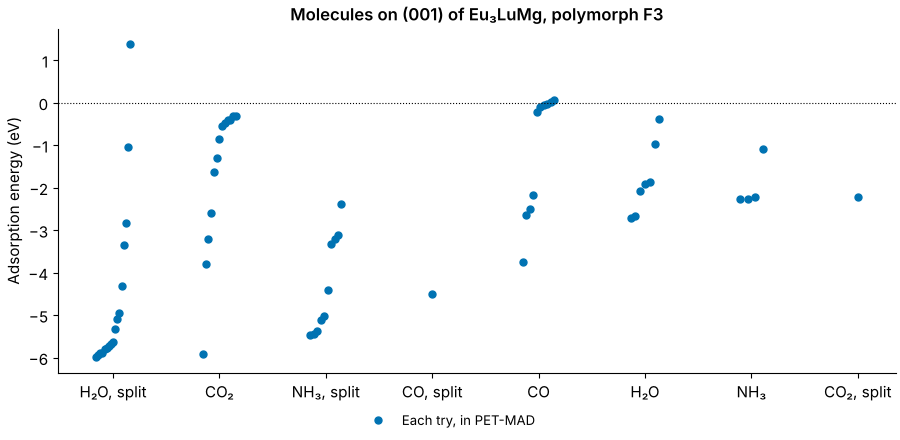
The adsorption energy at the end of each try that counts. Below zero the molecule is bound.

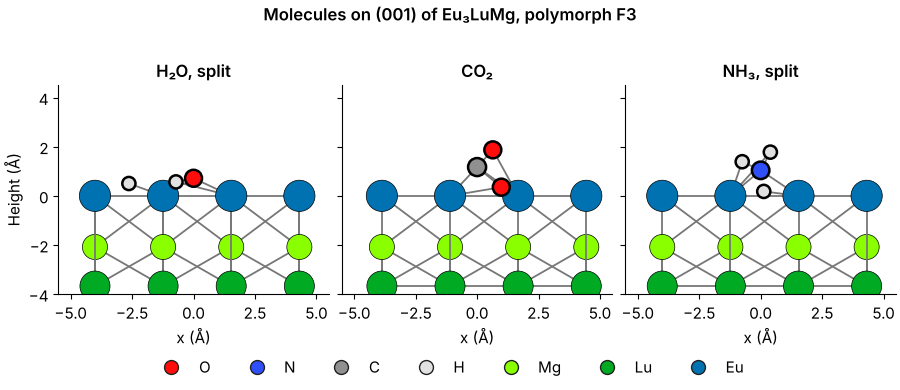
The geometries of the most strongly bound molecules in PET-MAD, seen along y, with a slice of the slab 7.2 Å deep. The molecule's atoms have heavy outlines and are drawn in front, and heights are from the face's outermost atom, which can lie outside the slice.

## Limits

These are static energies at 0 K for one molecule in each cell, with no zero-point energy or entropy. No barrier to splitting was calculated, and a search from random starts can miss the lowest site. Molecules with a spin, such as O₂, were left out, as PET-MAD has none. The lowest try of CO₂ hadn't finished relaxing, so its energy is an upper bound in PET-MAD. The lowest try of CO, split hadn't finished relaxing, so its energy is an upper bound in PET-MAD. The lowest try of CO hadn't finished relaxing, so its energy is an upper bound in PET-MAD. The lowest try of H₂O hadn't finished relaxing, so its energy is an upper bound in PET-MAD. The lowest try of NH₃ hadn't finished relaxing, so its energy is an upper bound in PET-MAD. The lowest try of CO₂, split hadn't finished relaxing, so its energy is an upper bound in PET-MAD. No try has a value in DFT, so these have no error bar.

## Warnings and later runs

These are from the report's output for this calculation, and apply here too.

PET-MAD usually overbinds CO₂. On other faces, DFT bound it more weakly in 95% of 257 checks, by a median of 0.15 eV, or 28%.
